# Local structure and the atoms' vibrations: Fe3Si4Se12F, polymorph S1

The nominal charges in Fe3Si4Se12F are Fe +3, Si +4, Se -2 and F -1.

The phonons here are calculated in the learned interatomic potential that was used for the structure search.

Total scattering and X-ray absorption fine structure see distances between atoms, blurred by vibration. Neighbours tend to move together, so the blur is less than their separate motions would give. For two atoms joined by the unit vector d, the mean square relative displacement is σ² = d·U₁·d + d·U₂·d − 2⟨(d·u₁)(d·u₂)⟩, where U is an atom's own mean square displacement and the last term is summed over all the phonons with their phases.

Polymorph S1's values are those of ordering S1 (P1, 20 atoms) alone. It stands for 100% of the weight at 300 K, which is its own and that of any other orderings that weren't calculated and are assigned to it. It is periodic, so disorder among the sites isn't included.

## Polymorph S1

The phonons are the learned potential's, from a supercell of 1880 atoms and a mesh of 20×12×4 wave vectors. Distances are those of its static structure, with no thermal expansion.

### Near contacts

Each row is a set of contacts that symmetry makes equal, in the first shell of its two elements. Two elements are listed if their shortest distance is within 1.25 times the larger of their nearest-neighbour distances. A shell ends at the widest gap in their distances that begins within 1.35 times the shortest. σ² is in Å². The last column is the share of the two atoms' separate motion at 300 K that their moving together removes.

| Pair | Length (Å) | In the primitive cell | σ² at 20 K | σ² at 100 K | σ² at 200 K | σ² at 300 K | σ² at 450 K | σ² at 600 K | Correlation |
| --- | --- | --- | --- | --- | --- | --- | --- | --- | --- |
| Si–F | 1.582 | 1 | 0.0017 | 0.0017 | 0.0017 | 0.0017 | 0.0019 | 0.0021 | 95% |
| Si–Se | 2.250 | 1 | 0.0020 | 0.0020 | 0.0023 | 0.0029 | 0.0038 | 0.0048 | 92% |
| Si–Se | 2.262 | 1 | 0.0021 | 0.0021 | 0.0025 | 0.0030 | 0.0040 | 0.0051 | 86% |
| Si–Se | 2.264 | 1 | 0.0020 | 0.0020 | 0.0023 | 0.0028 | 0.0037 | 0.0047 | 92% |
| Si–Se | 2.265 | 1 | 0.0020 | 0.0020 | 0.0023 | 0.0028 | 0.0037 | 0.0047 | 93% |
| Si–Se | 2.266 | 1 | 0.0020 | 0.0020 | 0.0023 | 0.0028 | 0.0037 | 0.0047 | 92% |
| Si–Se | 2.272 | 1 | 0.0020 | 0.0021 | 0.0024 | 0.0029 | 0.0039 | 0.0049 | 93% |
| Si–Se | 2.274 | 1 | 0.0021 | 0.0022 | 0.0026 | 0.0032 | 0.0042 | 0.0054 | 90% |
| Si–Se | 2.279 | 2 | 0.0020 | 0.0021 | 0.0024 | 0.0029 | 0.0039 | 0.0049 | 91% |
| Si–Se | 2.282 | 2 | 0.0020 | 0.0021 | 0.0024 | 0.0029 | 0.0039 | 0.0049 | 88% |
| Si–Se | 2.288 | 2 | 0.0021 | 0.0021 | 0.0024 | 0.0030 | 0.0040 | 0.0051 | 88% |
| Si–Se | 2.293 | 2 | 0.0021 | 0.0022 | 0.0025 | 0.0031 | 0.0041 | 0.0052 | 86% |
| Fe–Fe | 2.920 | 2 | 0.0041 | 0.0062 | 0.0106 | 0.0153 | 0.0225 | 0.0299 | 49% |
| Fe–Fe | 3.500 | 1 | 0.0042 | 0.0063 | 0.0107 | 0.0155 | 0.0228 | 0.0302 | 38% |
| Fe–Fe | 3.500 | 1 | 0.0045 | 0.0075 | 0.0130 | 0.0189 | 0.0280 | 0.0371 | 27% |
| Fe–Fe | 3.500 | 1 | 0.0042 | 0.0069 | 0.0120 | 0.0174 | 0.0257 | 0.0340 | 34% |
| Fe–Fe | 3.798 | 2 | 0.0046 | 0.0081 | 0.0144 | 0.0210 | 0.0311 | 0.0412 | 38% |
| Fe–Se | 2.356 | 1 | 0.0022 | 0.0024 | 0.0033 | 0.0045 | 0.0064 | 0.0084 | 85% |
| Fe–Se | 2.397 | 1 | 0.0024 | 0.0027 | 0.0039 | 0.0054 | 0.0078 | 0.0102 | 86% |
| Fe–Se | 2.398 | 1 | 0.0024 | 0.0026 | 0.0037 | 0.0051 | 0.0073 | 0.0096 | 85% |
| Fe–Se | 2.431 | 2 | 0.0024 | 0.0028 | 0.0041 | 0.0057 | 0.0083 | 0.0109 | 81% |
| Fe–Se | 2.446 | 2 | 0.0025 | 0.0030 | 0.0044 | 0.0061 | 0.0088 | 0.0116 | 79% |
| Fe–Se | 2.461 | 2 | 0.0027 | 0.0033 | 0.0050 | 0.0070 | 0.0101 | 0.0133 | 78% |
| Fe–Se | 2.515 | 2 | 0.0026 | 0.0031 | 0.0046 | 0.0065 | 0.0094 | 0.0124 | 77% |
| Fe–Se | 2.564 | 2 | 0.0029 | 0.0035 | 0.0055 | 0.0077 | 0.0113 | 0.0148 | 71% |
| Fe–Se | 2.570 | 2 | 0.0030 | 0.0039 | 0.0062 | 0.0088 | 0.0128 | 0.0170 | 73% |

Where a shell is narrow, a measurement sees its thermal σ² and the static variance of its lengths added together. By kind, and split at any gap of over 0.2 Å, these are:

| Pair | Contacts in the primitive cell | Mean length (Å) | Static variance (Å²) | Thermal σ² at 20 K (Å²) | At 300 K | Range of lengths (Å) | Range of σ² at 300 K |
| --- | --- | --- | --- | --- | --- | --- | --- |
| Si–F | 1 | 1.582 | 0.0000 | 0.0017 | 0.0017 | 1.582 to 1.582 | 0.0017 to 0.0017 |
| Si–Se | 15 | 2.276 | 0.0001 | 0.0020 | 0.0029 | 2.250 to 2.293 | 0.0028 to 0.0032 |
| Fe–Fe from 2.92 Å | 2 | 2.920 | 0.0000 | 0.0041 | 0.0153 | 2.920 to 2.920 | 0.0153 to 0.0153 |
| Fe–Fe from 3.50 Å | 3 | 3.500 | 0.0000 | 0.0043 | 0.0172 | 3.500 to 3.500 | 0.0155 to 0.0189 |
| Fe–Fe from 3.80 Å | 2 | 3.798 | 0.0000 | 0.0046 | 0.0210 | 3.798 to 3.798 | 0.0210 to 0.0210 |
| Fe–Se | 15 | 2.475 | 0.0046 | 0.0026 | 0.0066 | 2.356 to 2.570 | 0.0045 to 0.0088 |

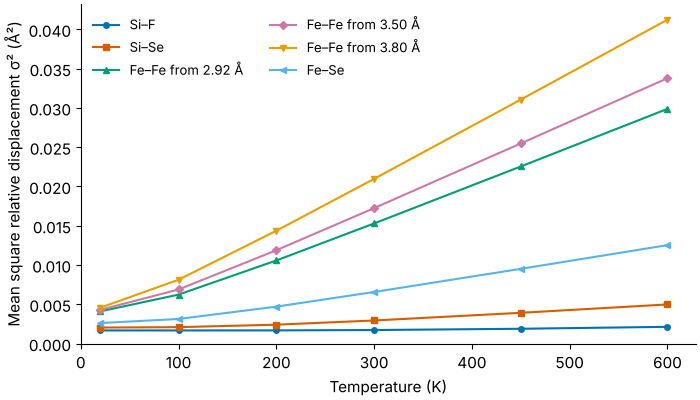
The mean σ² of each kind of near contact in S1. A stiff bond has a small value that rises slowly.

### Pair distribution

Every pair within 13.5 Å adds a Gaussian of variance σ² at its distance. With ρᵢⱼ(r) the pairs of two elements per Å and per atom, each counted from both of its atoms, ρ the atoms per Å³ and w an element's weight, G(r) = Σ wᵢ·wⱼ·ρᵢⱼ(r)/(⟨w⟩²·r) − 4πr·ρ. Here ρ = 1/23.375. For X-rays w is taken as the atomic number, and for neutrons it is the natural element's scattering length in pymatgen's table. At 300 K, in 1/Å²:

| r (Å) | X-rays | neutrons |
| --- | --- | --- |
| 1.20 | −0.65 | −0.65 |
| 1.30 | −0.70 | −0.70 |
| 1.40 | −0.75 | −0.75 |
| 1.50 | −0.79 | −0.77 |
| 1.60 | −0.77 | −0.62 |
| 1.70 | −0.91 | −0.91 |
| 1.80 | −0.97 | −0.97 |
| 1.90 | −1.02 | −1.02 |
| 2.00 | −1.08 | −1.08 |
| 2.10 | −1.11 | −1.11 |
| 2.20 | 0.08 | 0.07 |
| 2.30 | 2.18 | 2.30 |
| 2.40 | 1.29 | 1.77 |
| 2.50 | 1.05 | 1.55 |
| 2.60 | −0.18 | 0.08 |
| 2.70 | −1.11 | −1.00 |
| 2.80 | −1.33 | −1.21 |
| 2.90 | −1.30 | −1.11 |
| 3.00 | −1.33 | −1.15 |
| 3.10 | −1.32 | −1.13 |
| 3.20 | −1.18 | −1.02 |
| 3.30 | −0.68 | −0.64 |
| 3.40 | 0.82 | 0.66 |
| 3.50 | 2.26 | 1.96 |
| 3.60 | 2.33 | 2.00 |
| 3.70 | 2.96 | 2.40 |
| 3.80 | 3.72 | 2.93 |
| 3.90 | 2.67 | 2.08 |
| 4.00 | 0.98 | 0.75 |
| 4.10 | 0.09 | 0.07 |
| 4.20 | −0.42 | −0.35 |
| 4.30 | −1.01 | −0.91 |
| 4.40 | −1.53 | −1.44 |
| 4.50 | −1.72 | −1.60 |
| 4.60 | −1.49 | −1.34 |
| 4.70 | −0.96 | −0.79 |
| 4.80 | −0.57 | −0.41 |
| 4.90 | −0.41 | −0.31 |
| 5.00 | −0.40 | −0.36 |
| 5.10 | −0.45 | −0.46 |
| 5.20 | −0.52 | −0.51 |
| 5.30 | −0.57 | −0.48 |
| 5.40 | −0.40 | −0.21 |
| 5.50 | −0.34 | −0.05 |
| 5.60 | −0.66 | −0.33 |
| 5.70 | −0.91 | −0.61 |
| 5.80 | −0.67 | −0.45 |
| 5.90 | −0.02 | 0.10 |
| 6.00 | 0.76 | 0.75 |
| 6.10 | 1.46 | 1.23 |
| 6.20 | 1.73 | 1.30 |
| 6.30 | 1.23 | 0.79 |
| 6.40 | 0.26 | −0.01 |
| 6.50 | −0.44 | −0.52 |
| 6.60 | −0.55 | −0.49 |
| 6.70 | −0.04 | 0.07 |
| 6.80 | 0.93 | 0.99 |
| 6.90 | 1.79 | 1.75 |
| 7.00 | 1.91 | 1.81 |
| 7.10 | 1.19 | 1.12 |
| 7.20 | 0.45 | 0.48 |
| 7.30 | 0.25 | 0.36 |
| 7.40 | 0.21 | 0.35 |
| 7.50 | 0.01 | 0.10 |
| 7.60 | −0.26 | −0.22 |
| 7.70 | −0.45 | −0.44 |
| 7.80 | −0.62 | −0.58 |
| 7.90 | −0.83 | −0.73 |
| 8.00 | −1.12 | −0.97 |

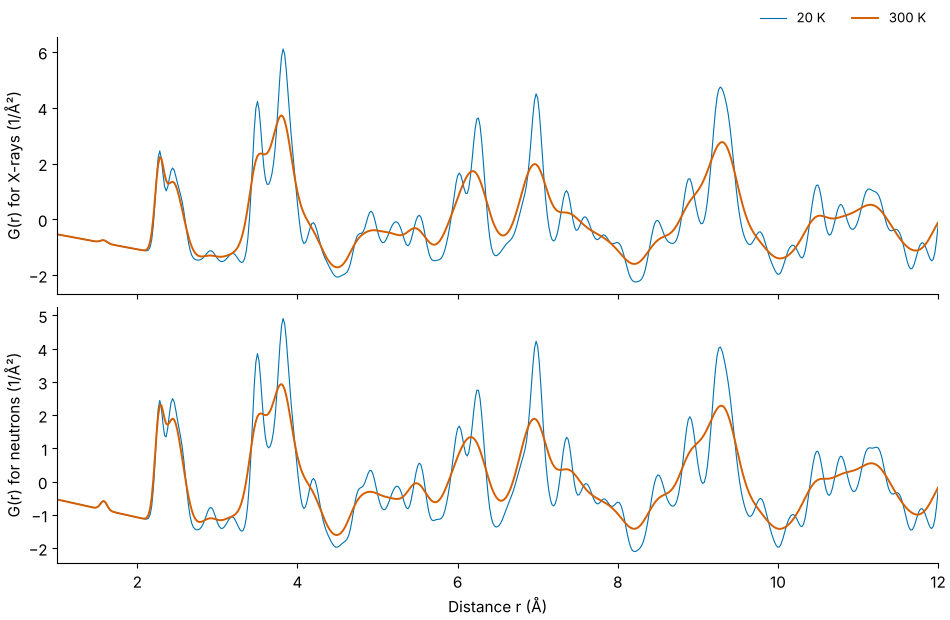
The reduced pair distribution function of S1 at 20 and 300 K, weighted for X-rays and for neutrons. The peaks' widths come from harmonic vibration alone, with no instrument's blur.

### Kinetic energies and isotopes

An atom's kinetic energy K is half of its share of every mode's energy, and its mean force constant is its mass times its mean square angular frequency. K exceeds the classical 3kT/2 by an amount that, when hot, goes as the force constant over the mass, so among one element's sites the stiffest draws the heavy isotopes most. Modes too soft to count elsewhere are given their classical energy here. For a nominal isotope one unit heavier than the element's mean mass m, whether or not it has one, ln β = (K/kT − 3/2)/(m + 1), to first order in the mass. For the first site below at 300 K that is (49.753/25.852 − 1.5)/(19.00 + 1) = 21.23×10⁻³. Between two phases at equilibrium the difference of their 1000 ln β is the vibrational part of the fractionation, per thousand. In the heaviest elements the nucleus's size matters more.

| Element | Atoms | Nearest neighbour (Å) | K at 20 K (meV) | K at 300 K | K at 600 K | Force constant (N/m) | 1000 ln β at 300 K | At 600 K |
| --- | --- | --- | --- | --- | --- | --- | --- | --- |
| F | 1 | 1.582 | 28.721 | 49.753 | 83.884 | 203 | 21.23 | 6.12 |
| Si | 1 | 2.266 | 35.194 | 49.962 | 83.451 | 267 | 14.87 | 3.92 |
| Si | 1 | 1.582 | 39.359 | 53.794 | 85.888 | 387 | 19.97 | 5.54 |
| Si | 1 | 2.264 | 35.090 | 49.903 | 83.418 | 266 | 14.80 | 3.90 |
| Si | 1 | 2.262 | 33.701 | 48.988 | 82.905 | 242 | 13.58 | 3.56 |
| Fe | 1 | 2.398 | 15.911 | 41.266 | 78.818 | 112 | 1.69 | 0.43 |
| Fe | 1 | 2.397 | 15.365 | 41.138 | 78.752 | 106 | 1.61 | 0.41 |
| Fe | 1 | 2.356 | 17.362 | 41.751 | 79.066 | 134 | 2.02 | 0.51 |
| Se | 1 | 2.265 | 14.293 | 41.325 | 78.870 | 166 | 1.23 | 0.32 |
| Se | 1 | 2.356 | 12.503 | 40.412 | 78.383 | 104 | 0.79 | 0.20 |
| Se | 1 | 2.293 | 13.498 | 41.018 | 78.707 | 145 | 1.08 | 0.28 |
| Se | 1 | 2.279 | 13.702 | 41.203 | 78.803 | 158 | 1.17 | 0.30 |
| Se | 1 | 2.274 | 13.435 | 40.725 | 78.548 | 125 | 0.94 | 0.24 |
| Se | 1 | 2.250 | 13.249 | 40.799 | 78.589 | 130 | 0.98 | 0.25 |
| Se | 1 | 2.288 | 13.757 | 41.062 | 78.730 | 148 | 1.10 | 0.28 |
| Se | 1 | 2.397 | 12.029 | 40.281 | 78.315 | 95 | 0.73 | 0.18 |
| Se | 1 | 2.282 | 13.950 | 41.127 | 78.764 | 153 | 1.14 | 0.29 |
| Se | 1 | 2.398 | 12.772 | 40.478 | 78.416 | 108 | 0.82 | 0.21 |
| Se | 1 | 2.262 | 13.831 | 40.874 | 78.625 | 135 | 1.01 | 0.26 |
| Se | 1 | 2.264 | 14.267 | 41.306 | 78.860 | 165 | 1.22 | 0.32 |

## Limits

As a test, six supercells were drawn from the harmonic phonons' own distribution of displacements, with zero-point motion. This is the rms force that the harmonic constants miss in them, as a share of the whole, at the first of 100, 300 and 600 K where it passes 40%. The test's supercell is smaller than the phonons', and has harmonic constants of its own. A large share need not shift an element's mean frequency much.

| T (K) | All atoms of S1 | F | Si | Fe | Se |
| --- | --- | --- | --- | --- | --- |
| 300 | 30% | 56% | 28% | 29% | 22% |

The motion is harmonic, so the peaks are symmetric. These values have no error bar of their own. The potential has no spins, so magnetic order, its heat capacity and its coupling to the lattice are left out. For F in S1 56% of the rms force isn't harmonic at 300 K, so that element's motion is rough from there. No separate long-range electric term is added to the phonons, so the splitting of longitudinal from transverse optical modes is missing at Γ and rough near it.
